# The orderings of Sr3Y13Al4 on framework F1

Sr3Y13Al4 is treated as an alloy, with no charges. This lists ways in which its elements can be arranged on one framework, each relaxed, atoms and cell together. These energies come from a learned interatomic potential, not from DFT, and are for static structures at zero pressure.

Framework F1 was taken from state S1. In its cell of 60 atoms, Sr and Y share sites, which gives 1677106640 arrangements. With the shared sites taken as alike it has space group C2/m, and 12 symmetry operations map the cell on itself. 2018 distinct ones were relaxed. A lattice cluster expansion proposed most of them, by importance sampling, but every energy is the potential's own. In 2 the atoms left the framework as they relaxed.

The mean cell, in Å and degrees: a 8.483, b 8.481, c 25.878, α 86.5, β 93.5, γ 96.1
Its other atoms, in fractional coordinates:
Al 0.439 0.227 0.094
Al 0.895 0.105 0.905
Al 0.687 0.312 0.719
Al 0.648 0.021 0.281
Al 0.104 0.897 0.094
Al 0.561 0.772 0.905
Al 0.355 0.980 0.719
Al 0.313 0.685 0.282
Al 0.771 0.563 0.095
Al 0.228 0.438 0.905
Al 0.020 0.646 0.719
Al 0.980 0.354 0.281
The shared sites:
1 0.769 0.898 0.135
2 0.833 0.832 0.000
3 0.777 0.226 0.054
4 0.559 0.106 0.946
5 0.622 0.043 0.811
6 0.565 0.435 0.864
7 0.345 0.322 0.756
8 0.412 0.255 0.624
9 0.789 0.214 0.558
10 0.832 0.832 0.500
11 0.683 0.984 0.671
12 0.922 0.081 0.376
13 0.547 0.122 0.443
14 0.649 0.352 0.329
15 0.990 0.013 0.243
16 0.711 0.289 0.189
17 0.435 0.562 0.136
18 0.499 0.500 0.000
19 0.440 0.891 0.054
20 0.224 0.775 0.946
21 0.289 0.711 0.811
22 0.231 0.104 0.865
23 0.012 0.988 0.756
24 0.079 0.922 0.624
25 0.453 0.880 0.559
26 0.502 0.499 0.499
27 0.349 0.652 0.672
28 0.588 0.746 0.375
29 0.216 0.785 0.443
30 0.319 0.017 0.329
31 0.653 0.679 0.244
32 0.378 0.958 0.189
33 0.106 0.232 0.135
34 0.168 0.168 0.000
35 0.106 0.560 0.054
36 0.894 0.441 0.946
37 0.957 0.378 0.811
38 0.896 0.769 0.864
39 0.678 0.654 0.755
40 0.744 0.587 0.625
41 0.119 0.545 0.559
42 0.166 0.170 0.500
43 0.015 0.317 0.672
44 0.253 0.410 0.375
45 0.882 0.451 0.443
46 0.982 0.682 0.329
47 0.321 0.346 0.245
48 0.044 0.621 0.189

Each line gives the elements on the shared sites in that order, the space group before relaxing if it isn't P1, the number of arrangements that symmetry makes the same as this one, the relaxed volume in Å³/atom, and the energy in meV per atom above the lowest state of Sr3Y13Al4 that the search found. These are the 100 lowest of the 2018, in no order.

Y Y Y Y Y Y Y Sr Sr Sr Y Y Y Y Y Y Y Y Y Y Y Y Y Sr Y Sr Y Sr Y Y Y Y Y Y Y Y Y Y Y Y Sr Sr Y Y Sr Y Y Y, Cm, ×6, 31.17, +13.2
Y Y Y Y Y Y Y Y Sr Y Y Y Sr Y Y Y Y Y Y Y Y Y Y Y Sr Sr Y Y Sr Y Y Y Y Y Y Y Y Y Y Sr Y Sr Y Sr Sr Y Y Y, ×12, 31.23, +14.3
Y Y Y Y Y Y Y Sr Sr Sr Y Sr Sr Y Y Y Y Y Y Y Y Y Y Y Sr Sr Y Y Y Y Y Y Y Y Y Y Y Y Y Y Sr Sr Y Y Y Y Y Y, ×12, 31.21, +7.9
Y Y Y Y Y Y Y Sr Sr Sr Y Y Y Y Y Y Y Y Y Y Y Y Y Sr Sr Sr Y Y Y Y Y Y Y Y Y Y Y Y Y Y Sr Sr Y Y Sr Y Y Y, Cm, ×6, 31.29, +3.9
Y Y Y Y Y Y Y Y Y Sr Y Y Sr Y Y Y Y Y Y Y Y Y Y Y Sr Sr Sr Y Sr Y Y Y Y Y Y Y Y Y Y Y Sr Sr Y Y Sr Y Y Y, Cm, ×6, 31.20, +12.0
Y Y Y Y Y Y Y Sr Y Sr Y Y Sr Y Y Y Y Y Y Y Y Y Y Sr Sr Sr Y Y Sr Y Y Y Y Y Y Y Y Y Y Sr Y Sr Y Y Y Y Y Y, Cm, ×6, 31.13, +12.8
Y Y Y Y Y Y Y Y Y Sr Y Sr Sr Y Y Y Y Y Y Y Y Y Y Y Sr Sr Y Y Sr Y Y Y Y Y Y Y Y Y Y Sr Sr Sr Y Y Y Y Y Y, P-1, ×6, 31.23, +9.9
Y Y Y Y Y Y Y Y Sr Sr Y Sr Y Y Y Y Y Y Y Y Y Y Y Y Y Sr Y Y Sr Y Y Y Y Y Y Y Y Y Y Sr Sr Sr Y Y Sr Y Y Y, ×12, 31.21, +9.2
Y Y Y Y Y Y Y Y Sr Sr Y Y Sr Y Y Y Y Y Y Y Y Y Y Sr Y Y Y Y Sr Y Y Y Y Y Y Y Y Y Y Y Sr Sr Y Sr Sr Y Y Y, ×12, 31.20, +13.8
Y Y Y Y Y Y Y Sr Sr Sr Y Y Y Y Y Y Y Y Y Y Y Y Y Y Sr Sr Y Y Sr Y Y Y Y Y Y Y Y Y Y Y Y Sr Y Sr Sr Y Y Y, C2/m, ×3, 31.21, +10.4
Y Y Y Y Y Y Y Y Y Sr Y Sr Sr Y Y Y Y Y Y Y Y Y Y Y Y Y Y Sr Sr Sr Y Y Y Y Y Y Y Y Y Y Y Sr Y Sr Sr Y Y Y, ×12, 31.21, +12.2
Y Y Y Y Y Y Y Y Y Sr Y Sr Sr Y Y Y Y Y Y Y Y Y Y Y Y Sr Y Y Sr Sr Y Y Y Y Y Y Y Y Y Y Y Sr Y Sr Sr Y Y Y, Cm, ×6, 31.23, +11.5
Y Y Y Y Y Y Y Sr Sr Sr Y Sr Sr Y Y Y Y Y Y Y Y Y Y Sr Sr Y Y Y Y Y Y Y Y Y Y Y Y Y Y Y Sr Sr Y Y Y Y Y Y, ×12, 31.26, +12.2
Y Y Y Y Y Y Y Sr Sr Y Y Y Y Y Y Y Y Y Y Y Y Y Y Sr Sr Sr Y Y Sr Y Y Y Y Y Y Y Y Y Y Y Sr Sr Y Y Sr Y Y Y, ×12, 31.29, +9.9
Y Y Y Y Y Y Y Sr Y Sr Y Y Sr Y Y Y Y Y Y Y Y Y Y Y Sr Sr Y Sr Sr Y Y Y Y Y Y Y Y Y Y Y Y Sr Y Sr Y Y Y Y, ×12, 31.15, +12.3
Y Y Y Y Y Y Y Sr Sr Sr Y Sr Sr Y Y Y Y Y Y Y Y Y Y Sr Y Sr Y Y Y Y Y Y Y Y Y Y Y Y Y Y Sr Sr Y Y Y Y Y Y, ×12, 31.17, +13.3
Y Y Y Y Y Y Y Sr Sr Sr Y Y Sr Y Y Y Y Y Y Y Y Y Y Sr Sr Sr Y Y Y Y Y Y Y Y Y Y Y Y Y Y Sr Sr Y Y Y Y Y Y, ×12, 31.26, +3.9
Y Y Y Y Sr Y Y Y Sr Sr Y Y Sr Y Y Y Y Y Y Y Y Y Y Y Sr Sr Y Y Sr Y Y Y Y Y Y Y Y Y Y Y Sr Sr Y Y Y Y Y Y, ×12, 31.21, +12.3
Y Y Y Y Y Y Y Y Y Sr Y Y Sr Y Y Y Y Y Y Y Y Y Y Y Sr Sr Y Y Sr Y Y Y Y Y Y Y Y Y Y Y Sr Sr Y Sr Sr Y Y Y, ×12, 31.27, +3.3
Y Y Y Y Y Y Y Y Sr Y Y Sr Sr Y Y Y Y Y Y Y Y Y Y Y Sr Sr Y Sr Sr Y Y Y Y Y Y Y Y Y Y Y Y Sr Y Y Sr Y Y Y, Cm, ×6, 31.20, +10.7
Y Y Y Y Y Y Y Y Sr Sr Y Y Y Y Y Y Y Y Y Y Y Y Y Y Y Sr Y Sr Sr Y Y Y Y Y Y Y Y Y Y Sr Sr Sr Y Y Sr Y Y Y, ×12, 31.22, +9.7
Y Y Y Y Y Y Y Sr Sr Sr Y Y Y Y Y Y Y Y Y Y Y Y Y Y Sr Sr Y Y Y Y Y Sr Y Y Y Y Y Y Y Y Sr Sr Y Y Sr Y Y Y, ×12, 31.23, +14.0
Y Y Y Y Y Y Y Sr Sr Sr Y Y Y Y Y Y Y Y Y Y Y Y Y Sr Sr Y Sr Y Y Y Y Y Y Y Y Y Y Y Y Sr Sr Sr Y Y Y Y Y Y, Cm, ×6, 31.20, +12.5
Y Y Y Y Y Y Y Y Sr Sr Y Y Sr Y Y Y Y Y Y Y Y Y Y Y Sr Sr Y Y Sr Y Y Y Y Y Y Y Y Y Y Y Sr Y Y Sr Sr Y Y Y, ×12, 31.23, +10.9
Y Y Y Y Y Y Y Y Y Sr Y Sr Sr Y Y Y Y Y Y Y Y Y Y Y Sr Sr Y Sr Sr Y Y Y Y Y Y Y Y Y Y Y Y Y Y Sr Sr Y Y Y, Cm, ×6, 31.23, +8.7
Y Y Y Y Y Y Y Y Y Sr Y Y Sr Y Y Y Y Y Y Y Y Y Y Y Sr Sr Y Y Sr Y Y Y Y Sr Y Y Y Y Y Y Y Sr Y Sr Sr Y Y Y, ×12, 31.24, +13.5
Y Y Y Y Y Y Y Y Y Sr Y Sr Sr Y Y Y Y Y Y Y Y Y Y Y Y Sr Y Y Sr Y Y Y Y Sr Y Y Y Y Y Y Y Sr Y Sr Sr Y Y Y, Cm, ×6, 31.22, +13.9
Y Y Y Y Y Y Y Y Sr Sr Y Y Y Y Y Y Y Y Y Y Y Y Y Y Sr Sr Y Y Sr Y Y Y Y Y Y Y Y Y Y Y Sr Sr Y Y Sr Y Y Sr, Cm, ×6, 31.21, +12.3
Y Y Y Y Y Y Y Y Sr Sr Y Y Sr Y Y Y Y Y Y Y Y Y Y Sr Sr Sr Y Y Sr Y Y Y Y Y Y Y Y Y Y Y Y Sr Y Sr Y Y Y Y, ×12, 31.22, +9.7
Y Y Y Y Y Y Y Y Y Sr Y Sr Y Y Y Y Y Y Y Y Y Y Y Sr Sr Sr Y Y Sr Y Y Y Y Y Y Y Y Y Y Y Y Sr Y Sr Sr Y Y Y, ×12, 31.18, +13.8
Y Y Y Y Y Y Y Y Sr Sr Y Y Sr Y Y Y Y Y Y Y Y Y Y Y Sr Sr Y Y Y Y Y Y Y Y Y Y Y Y Y Sr Sr Y Y Sr Sr Y Y Y, ×12, 31.18, +14.2
Y Y Y Y Y Y Y Sr Y Sr Y Y Sr Y Y Y Y Y Y Y Y Y Y Y Sr Sr Y Y Sr Y Y Y Y Y Y Y Y Y Y Sr Sr Sr Y Y Y Y Y Y, ×12, 31.23, +8.3
Y Y Y Y Y Y Y Y Sr Sr Y Y Y Y Y Y Y Y Y Y Y Y Y Sr Sr Sr Y Y Sr Y Y Y Y Y Y Y Y Y Y Sr Y Sr Y Y Sr Y Y Y, Cm, ×6, 31.20, +9.0
Y Y Y Y Y Y Y Sr Sr Y Y Y Sr Y Y Y Y Y Y Y Y Y Y Y Sr Sr Y Sr Sr Y Y Y Y Y Y Y Y Y Y Y Y Sr Y Y Sr Y Y Y, ×12, 31.22, +12.4
Y Y Y Y Y Y Y Y Y Sr Y Sr Sr Y Y Y Y Sr Y Y Y Y Y Y Y Sr Y Sr Sr Y Y Y Y Y Y Y Y Y Y Y Y Sr Y Y Sr Y Y Y, ×12, 31.22, +14.0
Y Y Y Y Y Y Y Y Sr Sr Y Sr Sr Y Y Y Y Y Y Y Y Y Y Y Y Sr Y Sr Sr Y Y Y Y Y Y Y Y Y Y Sr Y Sr Y Y Y Y Y Y, ×12, 31.17, +13.7
Y Y Y Y Y Y Y Y Y Sr Y Sr Sr Y Y Y Y Y Y Y Y Y Y Y Sr Sr Y Sr Sr Y Y Y Y Y Y Y Y Y Y Y Y Sr Y Sr Y Y Y Y, Cm, ×6, 31.16, +8.6
Y Y Y Y Y Y Y Y Sr Sr Y Sr Sr Y Y Y Y Y Y Y Y Y Y Sr Sr Sr Y Y Y Y Y Y Y Y Y Y Y Y Y Y Sr Sr Y Y Y Y Y Y, ×12, 31.25, +8.0
Y Y Y Y Y Y Y Y Sr Sr Y Y Y Y Y Y Y Y Y Y Y Y Y Y Sr Sr Y Sr Sr Y Y Y Y Y Y Y Y Y Y Y Y Sr Y Sr Sr Y Y Y, ×12, 31.20, +9.5
Y Y Y Y Y Y Y Y Sr Sr Y Y Sr Y Y Y Y Y Y Y Y Y Y Sr Sr Sr Y Y Y Y Y Y Y Y Y Y Y Y Y Y Sr Sr Y Y Sr Y Y Y, Cm, ×6, 31.31, +3.2
Y Y Y Y Y Y Y Y Sr Sr Y Sr Y Y Y Y Y Y Y Y Y Y Y Y Sr Sr Y Sr Sr Y Y Y Y Y Y Y Y Y Y Y Y Sr Y Sr Y Y Y Y, ×12, 31.15, +14.1
Y Y Y Y Y Y Y Y Sr Sr Y Y Sr Y Y Y Y Y Y Y Y Y Y Y Sr Sr Y Y Sr Y Y Y Y Y Y Y Y Y Y Y Sr Sr Y Y Y Y Y Sr, ×12, 31.21, +12.2
Y Y Y Y Y Y Y Sr Sr Y Y Y Sr Y Y Y Y Y Y Y Y Y Y Y Sr Sr Y Y Y Y Y Y Y Y Y Y Y Y Y Sr Sr Sr Y Y Sr Y Y Y, ×12, 31.24, +10.8
Y Y Y Y Y Y Y Y Sr Sr Y Sr Sr Y Y Y Y Y Y Y Y Y Y Y Sr Sr Y Y Sr Y Y Y Y Y Y Y Y Y Y Y Y Y Y Sr Sr Y Y Y, ×12, 31.21, +11.6
Y Y Y Y Y Y Y Sr Sr Sr Y Y Sr Y Y Y Y Y Y Y Y Y Y Y Sr Sr Y Y Y Y Y Y Y Y Y Y Y Y Y Sr Y Sr Y Sr Y Y Y Y, ×12, 31.15, +13.5
Y Y Y Y Y Y Y Y Y Sr Y Y Sr Y Y Y Y Y Y Y Y Y Y Sr Sr Sr Y Sr Sr Y Y Y Y Y Y Y Y Y Y Y Y Sr Y Sr Y Y Y Y, ×12, 31.15, +12.2
Y Y Y Y Y Y Y Y Sr Sr Y Sr Sr Y Y Y Y Y Y Y Y Y Y Sr Sr Y Y Y Y Y Y Y Y Y Y Y Y Y Y Y Sr Sr Y Y Sr Y Y Y, Cm, ×6, 31.29, +12.0
Y Y Y Y Y Y Y Sr Sr Sr Y Y Sr Y Y Y Y Y Y Y Y Y Y Sr Y Y Y Y Y Y Y Y Y Y Y Y Y Y Y Sr Sr Sr Y Y Sr Y Y Y, ×12, 31.14, +13.9
Y Y Y Y Y Y Y Sr Sr Sr Y Y Sr Y Y Y Y Y Y Y Y Y Y Y Sr Sr Y Y Sr Y Y Y Y Y Y Y Y Y Y Y Y Sr Y Y Sr Y Y Y, Cm, ×6, 31.25, +4.7
Y Y Y Y Y Y Y Sr Sr Y Y Y Sr Y Y Y Y Y Y Y Y Y Y Y Sr Sr Y Y Sr Y Y Y Y Y Y Y Y Y Y Y Sr Sr Y Sr Y Y Y Y, ×12, 31.22, +13.6
Y Y Y Y Y Y Y Y Sr Sr Y Sr Sr Y Y Y Y Y Y Y Y Y Y Sr Sr Sr Y Y Y Y Y Y Y Y Y Y Y Y Y Sr Y Sr Y Y Y Y Y Y, ×12, 31.17, +12.1
Y Y Y Y Y Y Y Sr Sr Sr Y Y Y Y Y Y Y Y Y Y Y Y Y Y Sr Sr Y Y Sr Y Y Y Y Y Y Y Y Y Y Sr Y Sr Y Sr Y Y Y Y, ×12, 31.17, +14.0
Y Y Y Y Y Y Y Y Sr Sr Y Y Y Y Y Y Y Y Y Y Y Y Y Y Sr Sr Sr Y Sr Y Y Y Y Y Y Y Y Y Y Sr Sr Sr Y Y Y Y Y Y, ×12, 31.24, +12.6
Y Y Y Y Y Y Y Y Y Sr Y Y Sr Y Y Y Y Y Y Y Y Y Y Sr Sr Sr Y Sr Sr Y Y Y Y Y Y Y Y Y Y Y Sr Sr Y Y Y Y Y Y, P-1, ×6, 31.21, +9.1
Y Y Y Y Y Y Y Sr Y Sr Y Y Sr Y Y Y Y Y Y Y Y Y Y Sr Sr Sr Y Y Sr Y Y Y Y Y Y Y Y Y Y Y Y Sr Y Y Sr Y Y Y, Cm, ×6, 31.20, +9.9
Y Y Y Y Y Y Y Sr Sr Sr Y Y Y Y Y Y Y Y Y Y Y Y Y Y Sr Sr Y Sr Y Y Y Y Y Y Y Y Y Y Y Sr Sr Sr Y Y Y Y Y Y, ×12, 31.21, +10.1
Y Y Y Y Y Y Y Sr Sr Sr Y Sr Y Y Y Y Y Y Y Y Y Y Y Y Sr Sr Y Y Y Y Y Y Y Y Y Y Y Y Y Sr Sr Sr Y Y Y Y Y Y, Cm, ×6, 31.21, +10.0
Y Y Y Y Y Y Y Y Sr Sr Y Sr Y Y Y Y Y Y Y Y Y Y Y Sr Y Sr Y Y Sr Y Y Y Y Y Y Y Y Y Y Y Sr Sr Y Y Sr Y Y Y, P-1, ×6, 31.21, +9.7
Y Y Y Y Y Y Y Y Y Sr Y Y Sr Sr Y Y Y Y Y Y Y Y Y Y Sr Sr Y Sr Sr Y Y Y Y Y Y Y Y Y Y Y Y Sr Y Y Sr Y Y Y, ×12, 31.19, +12.9
Y Y Y Y Y Y Y Sr Sr Sr Y Y Y Y Y Y Y Y Y Y Y Y Y Sr Sr Sr Y Sr Sr Y Y Y Y Y Y Y Y Y Y Y Y Sr Y Y Y Y Y Y, ×12, 31.16, +13.4
Y Y Y Y Y Y Y Y Sr Sr Y Y Sr Y Y Y Y Y Y Y Y Y Y Sr Sr Y Y Y Sr Y Y Y Y Y Y Y Y Y Y Y Sr Sr Y Y Sr Y Y Y, Cm, ×6, 31.23, +10.4
Y Y Y Y Sr Y Y Y Y Sr Y Y Sr Y Y Y Y Y Y Y Y Y Y Y Y Sr Y Y Sr Y Y Y Y Y Y Y Y Y Y Y Sr Sr Y Sr Sr Y Y Y, Cm, ×6, 31.20, +14.1
Y Y Y Y Y Y Y Y Y Sr Y Sr Y Y Y Y Y Y Y Y Y Y Y Sr Sr Sr Y Sr Sr Y Y Y Y Y Y Y Y Y Y Y Sr Sr Y Y Y Y Y Y, ×12, 31.14, +14.2
Y Y Y Y Y Y Y Sr Sr Sr Y Y Sr Y Y Y Y Y Y Y Y Y Y Sr Y Sr Y Y Y Y Y Y Y Y Y Y Y Y Y Sr Sr Sr Y Y Y Y Y Y, ×12, 31.17, +9.9
Y Y Y Y Y Y Y Y Sr Sr Y Y Sr Y Y Y Y Y Y Y Y Y Y Y Sr Sr Y Y Sr Y Y Y Y Y Y Y Y Y Y Y Sr Sr Y Y Sr Y Y Y, C2/m, ×1, 31.30, 0.0
Y Y Y Y Y Y Y Y Sr Sr Y Y Sr Y Y Y Y Y Y Y Y Y Y Sr Y Sr Y Sr Sr Y Y Y Y Y Y Y Y Y Y Y Sr Sr Y Y Y Y Y Y, ×12, 31.21, +10.3
Y Y Y Y Y Y Y Sr Sr Sr Y Y Sr Y Y Y Y Y Y Y Y Y Y Y Sr Sr Y Y Y Y Y Y Y Y Y Y Y Y Y Y Sr Sr Y Sr Y Y Y Y, Cm, ×6, 31.22, +9.0
Y Y Y Y Y Y Y Y Y Sr Y Y Sr Y Y Y Y Y Y Y Y Y Y Y Sr Sr Y Y Sr Y Y Y Y Sr Y Y Y Y Y Y Sr Sr Y Y Sr Y Y Y, ×12, 31.22, +11.9
Y Y Y Y Sr Y Y Y Sr Sr Y Y Y Y Y Y Y Y Y Y Y Y Y Y Sr Sr Y Y Sr Y Y Y Y Y Y Y Y Y Y Sr Sr Sr Y Y Y Y Y Y, ×12, 31.22, +14.0
Y Y Y Y Y Y Y Sr Sr Sr Y Y Y Y Y Y Y Y Y Y Y Y Y Sr Sr Sr Y Y Y Y Y Y Y Y Y Y Y Y Y Sr Sr Sr Y Y Y Y Y Y, Cm, ×2, 31.24, +3.3
Y Y Y Y Y Y Y Y Sr Y Y Y Sr Y Y Y Y Y Y Y Y Y Y Sr Sr Sr Y Y Y Y Y Y Y Y Y Y Y Y Y Sr Sr Sr Y Sr Y Y Y Y, Cm, ×6, 31.21, +14.4
Y Y Y Y Y Y Y Sr Sr Sr Y Y Sr Y Y Y Y Y Y Y Y Y Y Sr Sr Y Y Y Y Y Y Y Y Y Y Y Y Y Y Sr Sr Sr Y Y Y Y Y Y, ×12, 31.23, +8.3
Y Y Y Y Y Y Y Sr Y Y Y Y Sr Y Y Y Y Y Y Y Y Y Y Y Sr Sr Y Y Sr Y Y Y Y Y Y Y Y Y Y Sr Sr Sr Y Y Sr Y Y Y, ×12, 31.17, +14.1
Y Y Y Y Y Y Y Y Sr Sr Y Sr Sr Y Y Y Y Y Y Y Y Y Y Y Sr Sr Y Sr Y Y Y Y Y Y Y Y Y Y Y Sr Y Sr Y Y Y Y Y Y, ×12, 31.15, +13.6
Y Y Y Y Y Y Y Y Sr Sr Y Y Sr Y Y Y Y Y Y Y Sr Y Y Y Sr Sr Y Y Y Y Y Y Y Y Y Y Y Y Y Y Sr Sr Y Y Sr Y Y Y, Cm, ×6, 31.21, +12.3
Y Y Y Y Y Y Y Sr Y Sr Y Y Sr Y Y Y Y Y Y Y Y Y Y Sr Y Sr Y Y Sr Y Y Y Y Y Y Y Y Y Y Y Sr Sr Y Y Sr Y Y Y, ×12, 31.20, +10.3
Y Y Y Y Y Y Y Y Sr Sr Y Sr Y Y Y Y Y Y Y Y Y Y Y Sr Y Sr Y Sr Sr Y Y Y Y Y Y Y Y Y Y Y Y Sr Y Y Sr Y Y Y, ×12, 31.17, +14.1
Y Y Y Y Y Y Y Sr Sr Sr Y Y Sr Y Y Y Y Y Y Y Y Y Y Y Y Sr Y Y Sr Y Y Y Y Y Y Y Y Y Y Y Sr Sr Y Y Sr Y Y Y, ×12, 31.25, +5.1
Y Y Y Y Y Y Y Y Sr Sr Y Y Y Y Y Y Y Y Y Y Y Y Y Sr Sr Sr Y Y Y Y Y Y Y Y Y Y Y Y Y Y Sr Sr Y Sr Sr Y Y Y, ×12, 31.24, +7.8
Y Y Y Y Y Y Y Y Sr Sr Y Y Sr Y Y Y Y Sr Y Y Y Y Y Y Sr Sr Y Y Y Y Y Y Y Y Y Y Y Y Y Y Sr Sr Y Y Sr Y Y Y, Cm, ×6, 31.22, +11.9
Y Y Y Y Y Y Y Y Sr Sr Y Y Sr Y Y Y Y Y Y Y Y Y Y Y Y Sr Y Sr Sr Y Y Y Y Sr Y Y Y Y Y Y Y Sr Y Y Sr Y Y Y, ×12, 31.24, +13.5
Y Y Y Y Y Y Y Y Sr Sr Y Y Sr Y Y Y Y Y Y Y Y Y Y Sr Y Sr Y Sr Sr Y Y Y Y Y Y Y Y Y Y Y Y Sr Y Y Sr Y Y Y, ×12, 31.24, +8.8
Y Y Y Y Y Y Y Sr Y Sr Y Y Y Y Y Y Y Y Y Y Y Y Y Sr Sr Sr Y Y Sr Y Y Y Y Y Y Y Y Y Y Y Sr Sr Y Y Sr Y Y Y, ×12, 31.22, +8.7
Y Y Y Y Y Y Y Y Sr Sr Y Y Sr Sr Y Y Y Y Y Y Y Y Y Y Sr Sr Y Y Sr Y Y Y Y Y Y Y Y Y Y Y Sr Sr Y Y Y Y Y Y, ×12, 31.18, +14.1
Y Y Y Y Y Y Y Y Sr Sr Y Y Sr Y Y Y Y Y Y Y Y Y Y Sr Sr Sr Y Y Y Y Y Y Y Y Y Y Y Y Y Sr Sr Y Y Y Sr Y Y Y, ×12, 31.29, +10.9
Y Y Y Y Y Y Y Y Sr Sr Y Y Sr Y Y Y Y Y Y Y Y Y Y Y Sr Sr Sr Y Y Y Y Y Y Y Y Y Y Y Y Y Sr Sr Y Y Sr Y Y Y, Cm, ×6, 31.19, +12.7
Y Y Y Y Y Y Y Sr Sr Sr Y Y Y Y Y Y Y Y Y Y Y Y Y Y Sr Sr Y Y Y Y Y Y Y Y Y Y Y Y Y Sr Sr Sr Sr Y Y Y Y Y, ×12, 31.20, +11.5
Y Y Y Y Y Y Y Y Sr Sr Y Y Y Y Y Y Y Y Y Y Y Y Y Sr Sr Sr Y Sr Y Y Y Y Y Y Y Y Y Y Y Sr Sr Y Y Y Sr Y Y Y, ×12, 31.25, +13.9
Y Y Y Y Y Y Y Sr Sr Sr Y Y Y Y Y Y Y Y Y Y Y Y Y Y Sr Sr Y Sr Sr Y Y Y Y Y Y Y Y Y Y Y Sr Y Y Y Sr Y Y Y, ×12, 31.21, +14.0
Y Y Y Y Y Y Y Y Y Sr Y Y Sr Y Y Y Y Y Y Y Y Y Y Y Sr Sr Y Sr Y Y Y Y Y Y Y Y Y Y Y Sr Sr Sr Y Y Sr Y Y Y, C2, ×6, 31.19, +10.7
Y Y Y Y Y Y Y Y Sr Sr Y Y Y Y Y Y Y Y Y Y Y Y Y Sr Sr Sr Sr Y Y Y Y Y Y Y Y Y Y Y Y Y Sr Sr Y Y Sr Y Y Y, ×12, 31.21, +12.7
Y Y Y Y Y Y Y Sr Sr Sr Y Y Y Y Y Y Y Y Y Y Y Y Y Y Sr Sr Y Y Sr Y Y Sr Y Y Y Y Y Y Y Y Sr Sr Y Y Y Y Y Y, ×12, 31.23, +13.9
Y Y Y Y Y Y Y Y Y Sr Y Y Sr Y Y Y Y Y Y Y Y Y Y Sr Y Sr Y Sr Y Y Y Y Y Y Y Y Y Y Y Y Sr Sr Y Sr Sr Y Y Y, ×12, 31.17, +13.3
Y Y Y Y Y Y Y Y Sr Sr Y Y Sr Sr Y Y Y Y Y Y Y Y Y Y Y Sr Y Y Sr Y Y Y Y Y Y Y Y Y Y Y Sr Sr Y Y Sr Y Y Y, ×12, 31.20, +12.4
Y Y Y Y Y Y Y Sr Sr Sr Y Sr Sr Y Y Y Y Y Y Y Y Y Y Y Y Sr Y Y Y Y Y Y Y Y Y Y Y Y Y Sr Y Sr Y Y Sr Y Y Y, Cm, ×6, 31.14, +13.3
Y Y Y Y Y Y Y Y Sr Sr Y Sr Sr Y Y Y Y Y Y Y Y Y Y Y Y Sr Y Y Sr Y Y Y Y Y Y Y Sr Y Y Y Y Sr Y Y Sr Y Y Y, ×12, 31.20, +14.0
Y Y Y Y Y Y Y Sr Sr Sr Y Sr Sr Y Y Y Y Y Y Y Y Y Y Y Y Sr Y Y Sr Y Y Y Y Y Y Y Y Y Y Y Sr Sr Y Y Y Y Y Y, P-1, ×6, 31.19, +10.5
Y Y Y Y Y Y Y Sr Sr Sr Y Y Y Y Y Y Y Y Y Y Y Y Y Y Sr Sr Y Sr Y Y Y Y Y Y Y Y Y Y Y Sr Y Sr Y Y Sr Y Y Y, ×12, 31.16, +14.3
Y Y Y Y Y Y Y Y Sr Sr Y Y Sr Y Y Y Y Y Y Y Y Y Y Y Y Sr Y Sr Sr Y Y Y Y Y Y Y Y Y Y Sr Y Y Y Sr Sr Y Y Y, ×12, 31.28, +12.4
Y Y Y Y Y Y Y Sr Y Sr Y Y Sr Y Y Y Y Y Y Y Y Y Y Sr Sr Sr Y Y Sr Y Y Y Y Y Y Y Y Y Y Y Sr Sr Y Y Y Y Y Y, ×12, 31.20, +8.4

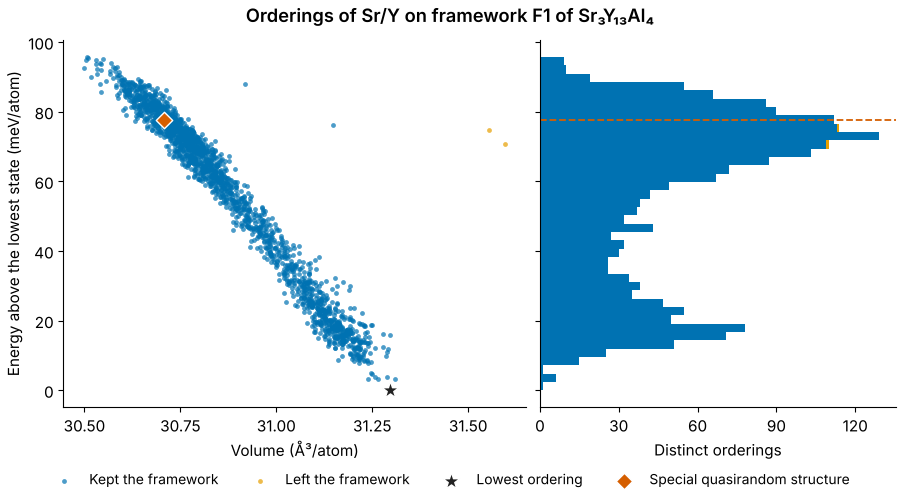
A sample of 2,018 orderings of Sr/Y in the 60-atom cell of framework F1, weighted towards low energies, lies from 0.0 to +95.7 meV/atom once relaxed. The special quasirandom structure lies at +77.7. In 2 the atoms left the framework.
